# The search for the structures of Li18ScAlCrGa2FeP12 (part 1 of 2)

The nominal charges in Li18ScAlCrGa2FeP12 are Li +1, Sc +3, Al +3, Cr +3, Ga +3, Fe +3 and P -3. A search relaxed 28898 starts, in cells of up to 36 atoms, and found 2661 distinct states, numbered from the lowest. These energies come from a learned interatomic potential, not from DFT, and are for static structures at zero pressure. They are in meV per atom above the lowest state. A structure is given by its space group, its conventional cell in Å and degrees, and one atom of each site, with its Wyckoff position and fractional coordinates. Wave vectors and meshes refer to the primitive cell that was calculated, which isn't always the one printed. An atom's neighbours are those within 1.2 times the distance of its nearest, with each distance scaled by the two atoms' covalent radii, and any within the sum of those radii.

## The course of the search

Of the states, 4 lie within 5 meV/atom of the lowest, 7 within 10, 325 within 25, 1115 within 50 and 1946 within 100. After the first search, 3 more lineages each began from starts of their own, and then all were merged. Before the merger the first search ended at 0.0 meV/atom, and the others at 0.0, +9.9 and 0.0. No start reached the lowest state directly: it came from changing or reordering another. Within 50 meV/atom of it, starts reached 1111 states, 719 of them only once and 119 twice. By the Chao1 estimate about 2151 more in that range were missed.

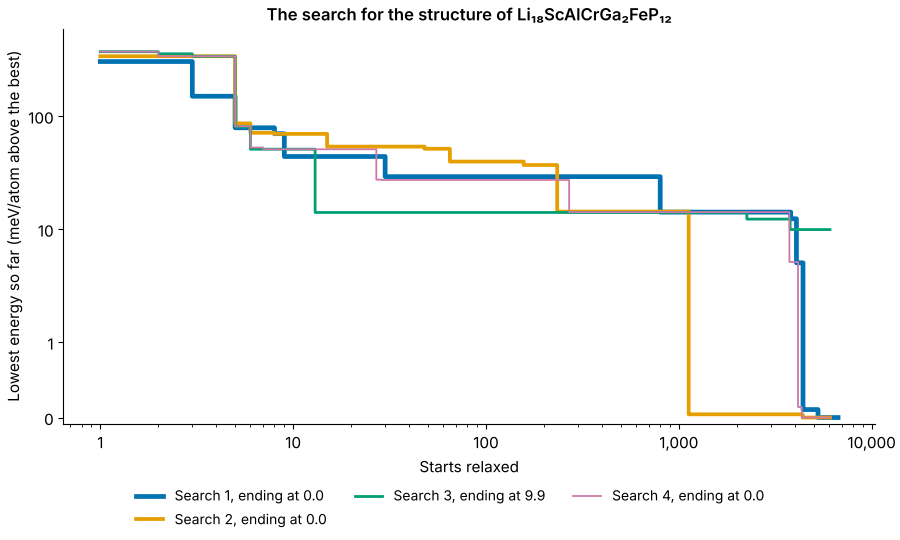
The lowest energy against the number of starts in 4 independent searches, which ended at 0.0, 0.0, 9.9 and 0.0 meV/atom above the lowest state. They were then merged, and 3,960 more starts, not shown, found nothing lower. The energy axis is linear up to 1 meV/atom and logarithmic above.

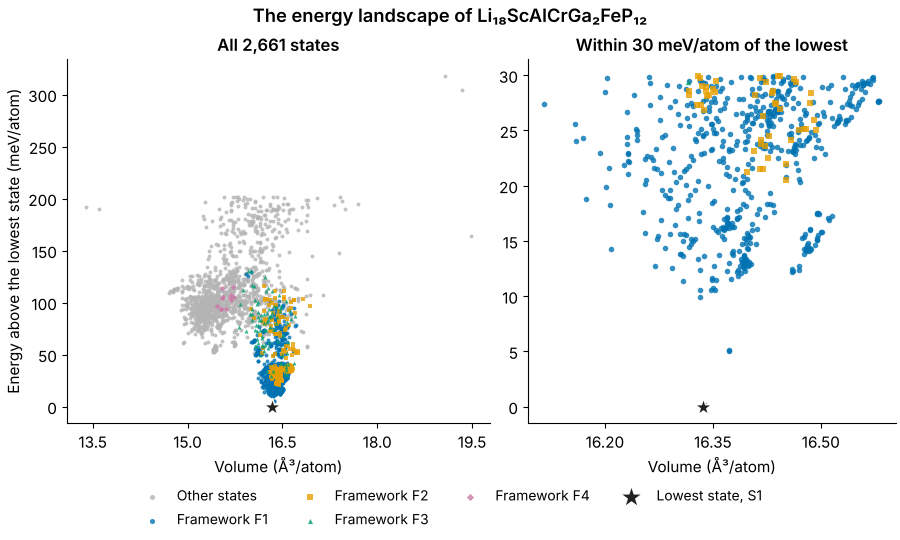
The energy and volume of the 2,661 states that the search relaxed fully, of which 577 lie within 30 meV/atom of the lowest. The lowest, S1, has space group C2 and 16.34 Å³/atom. Only the lower starts were followed to the end, so high states are under-counted. A framework's colour marks any state that loosely matches its geometry, in a cell of any size.

## The low-lying structures

S1, with 36 atoms in the cell that was calculated:
C2; a 12.957, b 17.524, c 5.789, α 90.0, β 116.5, γ 90.0
Li 2b 0.500 0.111 0.500
Li 2a 0.500 0.110 0.000
Li 4c 0.244 0.947 0.751
Li 4c 0.751 0.113 0.252
Li 4c 0.258 0.779 0.759
Li 4c 0.261 0.780 0.263
Li 2b 0.500 0.779 0.500
Li 2a 0.500 0.781 0.000
Li 4c 0.745 0.113 0.739
Li 4c 0.754 0.949 0.754
Li 2b 0.500 0.451 0.500
Li 2a 0.500 0.450 0.000
Sc 2a 0.500 0.280 0.000
Al 2a 0.500 0.946 0.000
Cr 2a 0.500 0.615 0.000
Ga 2b 0.500 0.280 0.500
Ga 2b 0.500 0.947 0.500
Fe 2b 0.500 0.614 0.500
P 4c 0.618 0.023 0.364
P 4c 0.623 0.200 0.864
P 4c 0.382 0.870 0.132
P 4c 0.388 0.688 0.643
P 4c 0.887 0.041 0.130
P 4c 0.377 0.360 0.615
Li has 4 P at 2.50–2.67 Å; Sc has 4 P at 2.50 Å; Al has 4 P at 2.39 Å; Cr has 4 P at 2.31 Å; Ga has 4 P at 2.40–2.44 Å; Fe has 4 P at 2.35–2.36 Å.
Volume 16.34 Å³/atom. Energy 0.0 meV/atom.
By those neighbours, the Li polyhedra share corners and edges with one another and form a three-dimensional network; no two Sc share an anion; no two Al share an anion; no two Cr share an anion; no two Ga share an anion; no two Fe share an anion. All the bonds between cations and anions together form a three-dimensional network.

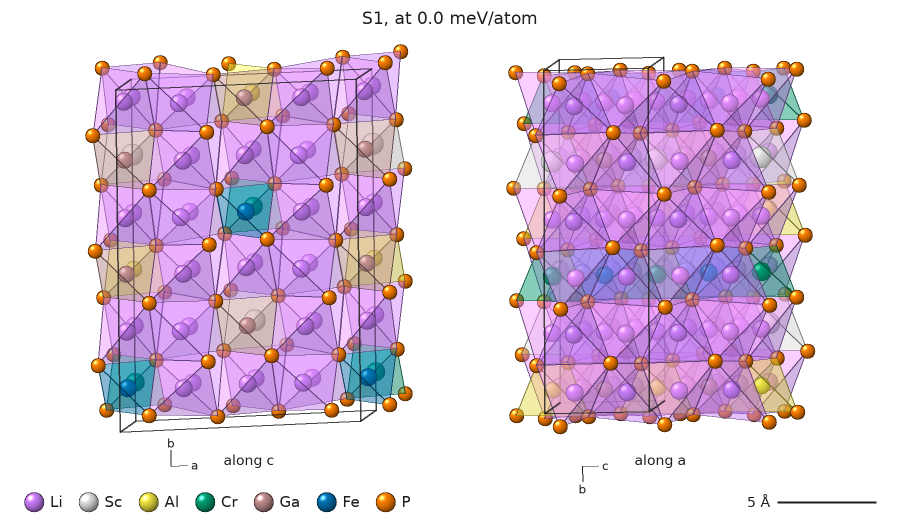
S1, at 0.0 meV/atom, seen along c (left) and along a (right), with its conventional cell outlined. Polyhedra are drawn round Li, Sc, Al, Cr, Ga and Fe.

S2, with 36 atoms in the cell that was calculated:
C2; a 12.958, b 17.522, c 5.789, α 90.0, β 116.5, γ 90.0
Li 2b 0.500 0.997 0.500
Li 2a 0.500 0.328 0.000
Li 4c 0.259 0.998 0.763
Li 4c 0.754 0.833 0.257
Li 4c 0.245 0.166 0.753
Li 4c 0.245 0.167 0.244
Li 2b 0.500 0.330 0.500
Li 2a 0.500 0.669 0.000
Li 4c 0.750 0.830 0.745
Li 4c 0.740 0.997 0.735
Li 2b 0.500 0.669 0.500
Li 2a 0.500 0.000 0.000
Sc 2a 0.500 0.499 0.000
Al 2b 0.500 0.165 0.500
Cr 2a 0.500 0.833 0.000
Ga 2b 0.500 0.498 0.500
Ga 2a 0.500 0.164 0.000
Fe 2b 0.500 0.833 0.500
P 4c 0.877 0.918 0.135
P 4c 0.877 0.078 0.615
P 4c 0.618 0.089 0.862
P 4c 0.387 0.760 0.130
P 4c 0.388 0.906 0.644
P 4c 0.382 0.241 0.631
Li has 4 P at 2.50–2.68 Å; Sc has 4 P at 2.50 Å; Al has 4 P at 2.38–2.39 Å; Cr has 4 P at 2.31 Å; Ga has 4 P at 2.41–2.44 Å; Fe has 4 P at 2.35–2.36 Å.
Volume 16.34 Å³/atom. Energy 0.0 meV/atom.
By those neighbours, the Li polyhedra share corners and edges with one another and form a three-dimensional network; no two Sc share an anion; no two Al share an anion; no two Cr share an anion; no two Ga share an anion; no two Fe share an anion. All the bonds between cations and anions together form a three-dimensional network.

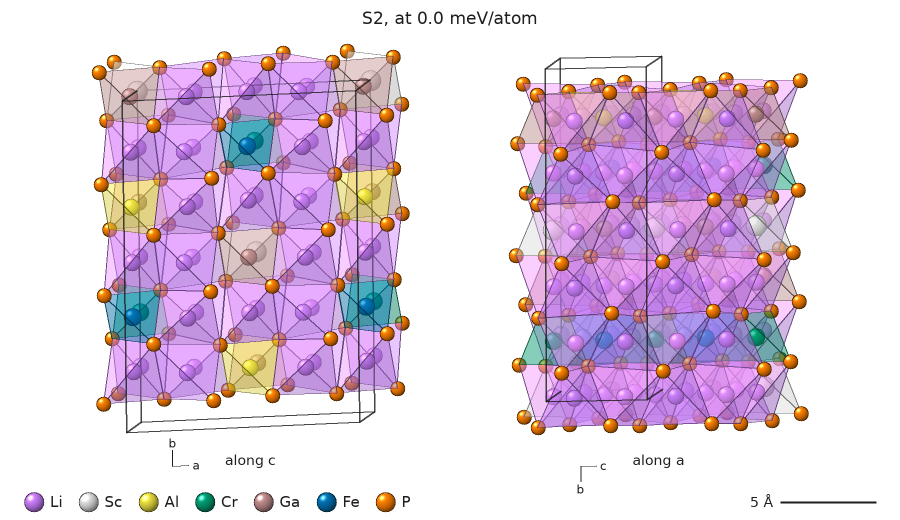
S2, at 0.0 meV/atom, seen along c (left) and along a (right), with its conventional cell outlined. Polyhedra are drawn round Li, Sc, Al, Cr, Ga and Fe.

S3, with 36 atoms in the cell that was calculated:
C2; a 12.955, b 17.522, c 5.790, α 90.0, β 116.5, γ 90.0
Li 2b 0.500 0.001 0.500
Li 2a 0.500 0.330 0.000
Li 4c 0.742 0.998 0.247
Li 4c 0.249 0.833 0.743
Li 2b 0.500 0.668 0.500
Li 2a 0.500 0.998 0.000
Li 4c 0.246 0.168 0.242
Li 4c 0.739 0.999 0.744
Li 2b 0.500 0.331 0.500
Li 2a 0.500 0.672 0.000
Li 4c 0.247 0.833 0.248
Li 4c 0.244 0.167 0.747
Sc 2a 0.500 0.500 0.000
Al 2a 0.500 0.166 0.000
Cr 2b 0.500 0.834 0.500
Ga 2b 0.500 0.500 0.500
Ga 2b 0.500 0.166 0.500
Fe 2a 0.500 0.834 0.000
P 4c 0.618 0.242 0.365
P 4c 0.123 0.920 0.862
P 4c 0.382 0.090 0.130
P 4c 0.388 0.907 0.630
P 4c 0.387 0.761 0.142
P 4c 0.877 0.079 0.618
Li has 4 P at 2.51–2.67 Å; Sc has 4 P at 2.50–2.51 Å; Al has 4 P at 2.38–2.39 Å; Cr has 4 P at 2.31 Å; Ga has 4 P at 2.40–2.44 Å; Fe has 4 P at 2.35 Å.
Volume 16.34 Å³/atom. Energy +0.1 meV/atom.
By those neighbours, the Li polyhedra share corners and edges with one another and form a three-dimensional network; no two Sc share an anion; no two Al share an anion; no two Cr share an anion; no two Ga share an anion; no two Fe share an anion. All the bonds between cations and anions together form a three-dimensional network.

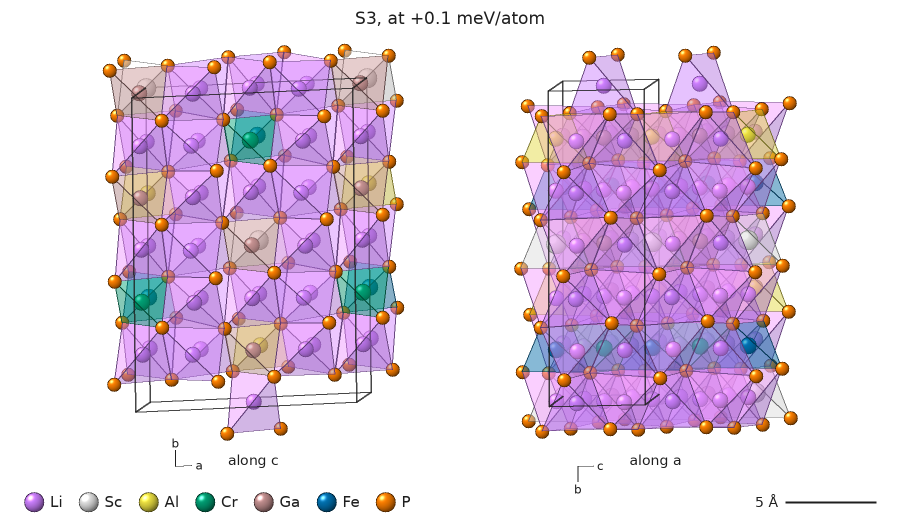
S3, at +0.1 meV/atom, seen along c (left) and along a (right), with its conventional cell outlined. Polyhedra are drawn round Li, Sc, Al, Cr, Ga and Fe.

S4, with 36 atoms in the cell that was calculated:
C2; a 12.956, b 17.521, c 5.790, α 90.0, β 116.5, γ 90.0
Li 2b 0.500 0.114 0.500
Li 2a 0.500 0.111 0.000
Li 4c 0.245 0.949 0.748
Li 4c 0.746 0.114 0.251
Li 4c 0.259 0.781 0.758
Li 4c 0.260 0.780 0.259
Li 2b 0.500 0.782 0.500
Li 2a 0.500 0.780 0.000
Li 4c 0.750 0.116 0.747
Li 4c 0.755 0.950 0.760
Li 2b 0.500 0.450 0.500
Li 2a 0.500 0.454 0.000
Sc 2a 0.500 0.282 0.000
Al 2b 0.500 0.948 0.500
Cr 2b 0.500 0.616 0.500
Ga 2a 0.500 0.947 0.000
Ga 2b 0.500 0.282 0.500
Fe 2a 0.500 0.616 0.000
P 4c 0.618 0.024 0.370
P 4c 0.624 0.202 0.863
P 4c 0.382 0.872 0.135
P 4c 0.388 0.689 0.631
P 4c 0.887 0.043 0.143
P 4c 0.377 0.361 0.617
Li has 4 P at 2.51–2.66 Å; Sc has 4 P at 2.50–2.51 Å; Al has 4 P at 2.39 Å; Cr has 4 P at 2.31 Å; Ga has 4 P at 2.40–2.43 Å; Fe has 4 P at 2.35 Å.
Volume 16.34 Å³/atom. Energy +0.1 meV/atom.
By those neighbours, the Li polyhedra share corners and edges with one another and form a three-dimensional network; no two Sc share an anion; no two Al share an anion; no two Cr share an anion; no two Ga share an anion; no two Fe share an anion. All the bonds between cations and anions together form a three-dimensional network.

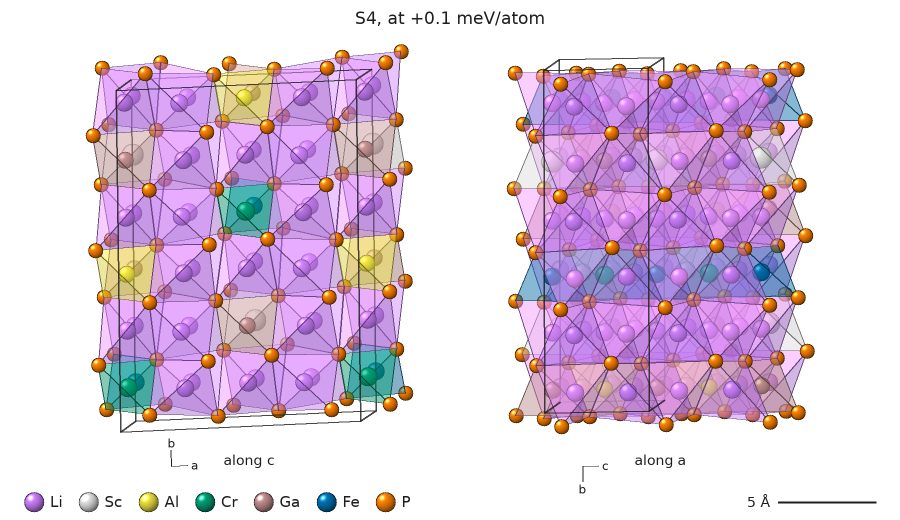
S4, at +0.1 meV/atom, seen along c (left) and along a (right), with its conventional cell outlined. Polyhedra are drawn round Li, Sc, Al, Cr, Ga and Fe.

S5, with 36 atoms in the cell that was calculated:
C2; a 12.961, b 17.509, c 5.811, α 90.0, β 116.6, γ 90.0
Li 4c 0.746 0.799 0.240
Li 4c 0.744 0.133 0.747
Li 2a 0.500 0.464 0.000
Li 2a 0.500 0.136 0.000
Li 4c 0.758 0.964 0.260
Li 4c 0.760 0.964 0.764
Li 4c 0.745 0.132 0.253
Li 2b 0.500 0.466 0.500
Li 2b 0.500 0.135 0.500
Li 4c 0.250 0.799 0.250
Li 2b 0.500 0.794 0.500
Li 2a 0.500 0.795 0.000
Sc 2b 0.500 0.965 0.500
Al 2a 0.500 0.965 0.000
Cr 2b 0.500 0.300 0.500
Ga 2a 0.500 0.631 0.000
Ga 2b 0.500 0.631 0.500
Fe 2a 0.500 0.299 0.000
P 4c 0.622 0.885 0.361
P 4c 0.612 0.373 0.857
P 4c 0.378 0.044 0.114
P 4c 0.387 0.227 0.630
P 4c 0.619 0.708 0.867
P 4c 0.881 0.055 0.634
Li has 4 P at 2.50–2.68 Å; Sc has 4 P at 2.50 Å; Al has 4 P at 2.41–2.42 Å; Cr has 4 P at 2.31 Å; Ga has 4 P at 2.40–2.42 Å; Fe has 4 P at 2.35–2.36 Å.
Volume 16.37 Å³/atom. Energy +5.0 meV/atom.
By those neighbours, the Li polyhedra share corners and edges with one another and form a three-dimensional network; no two Sc share an anion; no two Al share an anion; no two Cr share an anion; the Ga polyhedra share edges with one another and form chains; no two Fe share an anion. All the bonds between cations and anions together form a three-dimensional network.

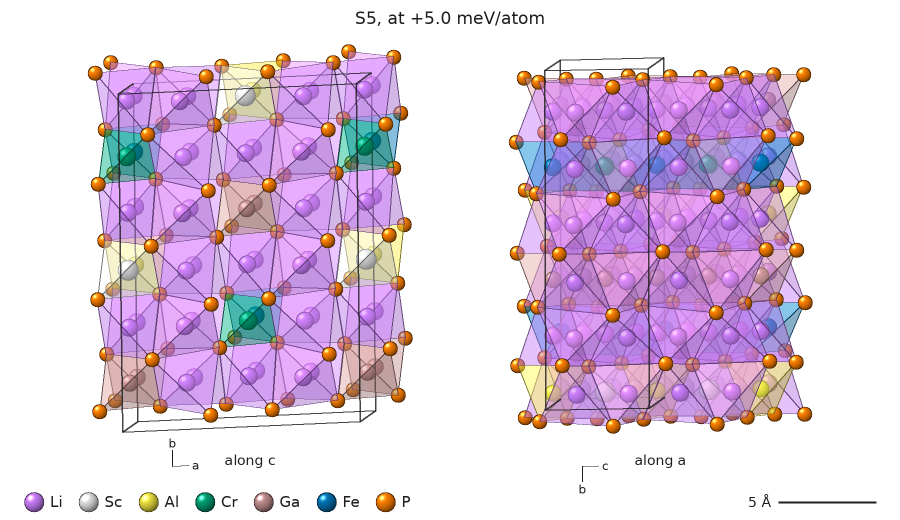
S5, at +5.0 meV/atom, seen along c (left) and along a (right), with its conventional cell outlined. Polyhedra are drawn round Li, Sc, Al, Cr, Ga and Fe.

S6, with 36 atoms in the cell that was calculated:
C2; a 12.957, b 17.508, c 5.812, α 90.0, β 116.6, γ 90.0
Li 4c 0.244 0.792 0.248
Li 4c 0.250 0.959 0.756
Li 2b 0.500 0.297 0.500
Li 2a 0.500 0.626 0.000
Li 4c 0.746 0.959 0.746
Li 4c 0.241 0.124 0.745
Li 2b 0.500 0.624 0.500
Li 2a 0.500 0.956 0.000
Li 4c 0.245 0.792 0.743
Li 4c 0.760 0.123 0.757
Li 2b 0.500 0.954 0.500
Li 2a 0.500 0.294 0.000
Sc 2b 0.500 0.125 0.500
Al 2a 0.500 0.125 0.000
Cr 2a 0.500 0.459 0.000
Ga 2a 0.500 0.791 0.000
Ga 2b 0.500 0.791 0.500
Fe 2b 0.500 0.460 0.500
P 4c 0.378 0.204 0.116
P 4c 0.622 0.045 0.359
P 4c 0.888 0.033 0.131
P 4c 0.613 0.386 0.358
P 4c 0.381 0.868 0.132
P 4c 0.619 0.715 0.368
Li has 4 P at 2.51–2.69 Å; Sc has 4 P at 2.50 Å; Al has 4 P at 2.41 Å; Cr has 4 P at 2.31 Å; Ga has 4 P at 2.40–2.41 Å; Fe has 4 P at 2.35–2.36 Å.
Volume 16.37 Å³/atom. Energy +5.1 meV/atom.
By those neighbours, the Li polyhedra share corners and edges with one another and form a three-dimensional network; no two Sc share an anion; no two Al share an anion; no two Cr share an anion; the Ga polyhedra share edges with one another and form chains; no two Fe share an anion. All the bonds between cations and anions together form a three-dimensional network.

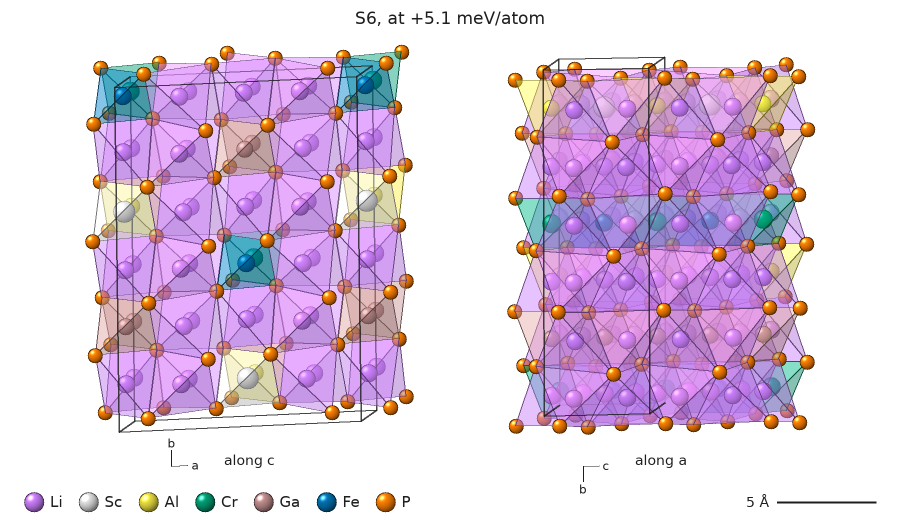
S6, at +5.1 meV/atom, seen along c (left) and along a (right), with its conventional cell outlined. Polyhedra are drawn round Li, Sc, Al, Cr, Ga and Fe.

S7, with 36 atoms in the cell that was calculated:
P1; a 7.135, b 9.128, c 10.060, α 111.0, β 90.4, γ 104.7
Li 0.810 0.137 0.812
Li 0.146 0.142 0.647
Li 0.400 0.403 0.904
Li 0.975 0.645 0.972
Li 0.292 0.633 0.811
Li 0.556 0.883 0.046
Li 0.469 0.146 0.471
Li 0.792 0.135 0.306
Li 0.062 0.381 0.545
Li 0.895 0.890 0.893
Li 0.983 0.633 0.461
Li 0.210 0.884 0.722
Li 0.386 0.382 0.384
Li 0.480 0.138 0.965
Li 0.709 0.383 0.215
Li 0.311 0.630 0.305
Li 0.648 0.650 0.143
Li 0.902 0.899 0.397
Sc 0.639 0.637 0.637
Al 0.228 0.881 0.224
Cr 0.138 0.146 0.136
Ga 0.555 0.898 0.552
Ga 0.724 0.379 0.728
Fe 0.057 0.394 0.055
P 0.402 0.388 0.648
P 0.140 0.155 0.912
P 0.549 0.887 0.792
P 0.299 0.643 0.065
P 0.051 0.371 0.281
P 0.800 0.141 0.562
P 0.235 0.888 0.467
P 0.963 0.620 0.715
P 0.738 0.394 0.971
P 0.442 0.123 0.211
P 0.923 0.908 0.148
P 0.644 0.653 0.395
Li has 4 P at 2.46–2.72 Å; Sc has 4 P at 2.49–2.50 Å; Al has 4 P at 2.37–2.42 Å; Cr has 4 P at 2.28–2.38 Å; Ga has 4 P at 2.40–2.47 Å; Fe has 4 P at 2.36–2.44 Å.
Volume 16.33 Å³/atom. Energy +9.9 meV/atom.
By those neighbours, the Li polyhedra share corners and edges with one another and form a three-dimensional network; no two Sc share an anion; no two Al share an anion; no two Cr share an anion; the Ga polyhedra share corners with one another and form isolated groups; no two Fe share an anion. All the bonds between cations and anions together form a three-dimensional network.

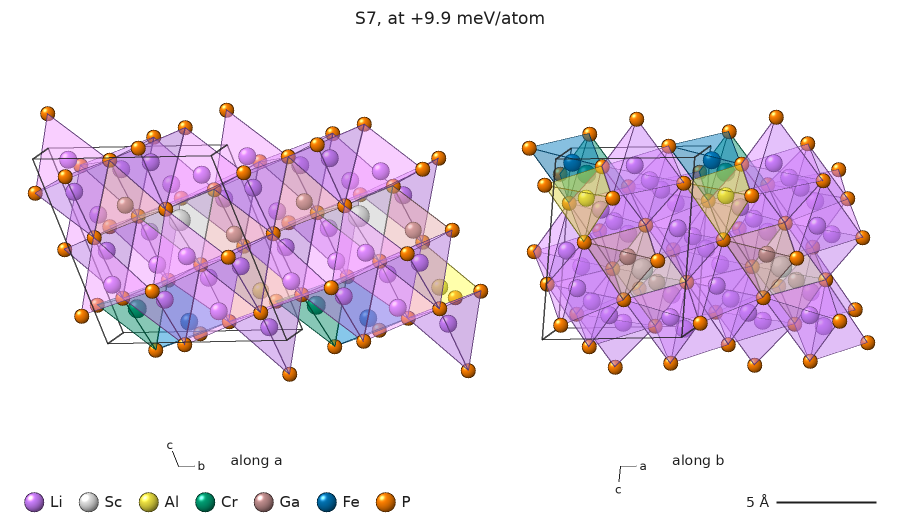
S7, at +9.9 meV/atom, seen along a (left) and along b (right), with its conventional cell outlined. Polyhedra are drawn round Li, Sc, Al, Cr, Ga and Fe.

S8, with 36 atoms in the cell that was calculated:
P1; a 7.140, b 8.208, c 10.880, α 78.8, β 77.3, γ 72.6
Li 0.105 0.004 0.876
Li 0.855 0.002 0.132
Li 0.087 0.178 0.219
Li 0.615 0.001 0.376
Li 0.102 0.829 0.552
Li 0.597 0.177 0.715
Li 0.082 0.670 0.227
Li 0.849 0.680 0.474
Li 0.355 0.001 0.628
Li 0.587 0.663 0.720
Li 0.357 0.674 0.979
Li 0.608 0.827 0.057
Li 0.096 0.337 0.561
Li 0.840 0.326 0.804
Li 0.842 0.505 0.141
Li 0.600 0.337 0.064
Li 0.332 0.334 0.305
Li 0.347 0.505 0.631
Sc 0.098 0.502 0.887
Al 0.337 0.847 0.301
Cr 0.603 0.493 0.390
Ga 0.843 0.850 0.800
Ga 0.356 0.155 0.974
Fe 0.851 0.164 0.470
P 0.983 0.926 0.346
P 0.971 0.080 0.670
P 0.484 0.922 0.845
P 0.463 0.082 0.177
P 0.958 0.597 0.686
P 0.974 0.759 0.002
P 0.465 0.591 0.201
P 0.478 0.745 0.491
P 0.990 0.246 0.008
P 0.943 0.413 0.360
P 0.498 0.258 0.499
P 0.470 0.406 0.857
Li has 4 P at 2.46–2.71 Å; Sc has 4 P at 2.49–2.50 Å; Al has 4 P at 2.38–2.41 Å; Cr has 4 P at 2.29–2.37 Å; Ga has 4 P at 2.41–2.48 Å; Fe has 4 P at 2.36–2.43 Å.
Volume 16.33 Å³/atom. Energy +10.5 meV/atom.
By those neighbours, the Li polyhedra share corners and edges with one another and form a three-dimensional network; no two Sc share an anion; no two Al share an anion; no two Cr share an anion; the Ga polyhedra share corners with one another and form isolated groups; no two Fe share an anion. All the bonds between cations and anions together form a three-dimensional network.

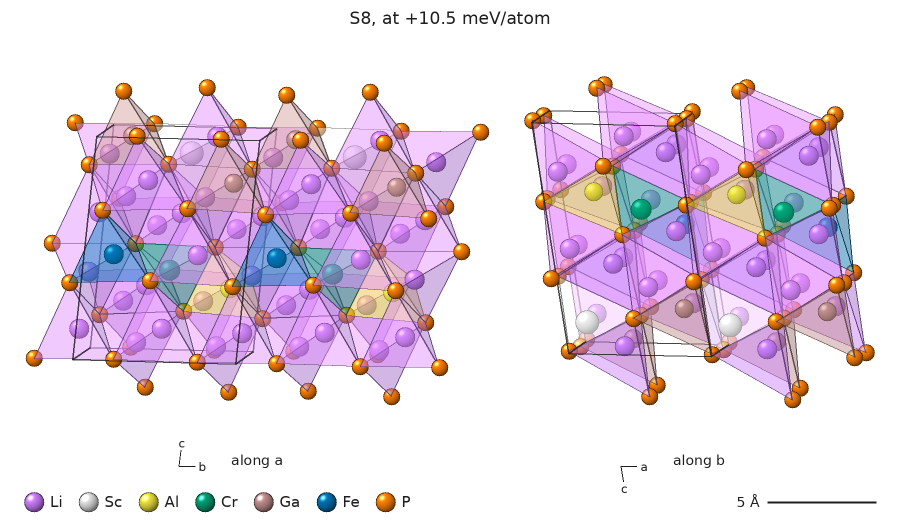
S8, at +10.5 meV/atom, seen along a (left) and along b (right), with its conventional cell outlined. Polyhedra are drawn round Li, Sc, Al, Cr, Ga and Fe.

S9, with 36 atoms in the cell that was calculated:
P1; a 7.140, b 9.146, c 10.053, α 111.2, β 90.3, γ 104.8
Li 0.809 0.134 0.811
Li 0.147 0.141 0.647
Li 0.394 0.402 0.902
Li 0.975 0.650 0.972
Li 0.292 0.633 0.809
Li 0.555 0.884 0.047
Li 0.466 0.141 0.468
Li 0.790 0.138 0.306
Li 0.066 0.380 0.545
Li 0.890 0.894 0.892
Li 0.983 0.632 0.459
Li 0.208 0.880 0.717
Li 0.386 0.386 0.380
Li 0.477 0.140 0.963
Li 0.708 0.382 0.215
Li 0.310 0.634 0.304
Li 0.645 0.649 0.142
Li 0.904 0.900 0.398
Sc 0.638 0.638 0.636
Al 0.725 0.379 0.725
Cr 0.140 0.131 0.140
Ga 0.055 0.401 0.051
Ga 0.553 0.899 0.551
Fe 0.223 0.886 0.224
P 0.406 0.388 0.647
P 0.140 0.154 0.914
P 0.547 0.887 0.792
P 0.298 0.646 0.063
P 0.051 0.368 0.279
P 0.800 0.142 0.562
P 0.234 0.888 0.467
P 0.960 0.618 0.714
P 0.734 0.395 0.968
P 0.441 0.122 0.211
P 0.918 0.906 0.147
P 0.644 0.654 0.393
Li has 4 P at 2.46–2.73 Å; Sc has 4 P at 2.49–2.50 Å; Al has 4 P at 2.39–2.43 Å; Cr has 4 P at 2.28–2.37 Å; Ga has 4 P at 2.39–2.48 Å; Fe has 4 P at 2.36–2.44 Å.
Volume 16.35 Å³/atom. Energy +10.5 meV/atom.
By those neighbours, the Li polyhedra share corners and edges with one another and form a three-dimensional network; no two Sc share an anion; no two Al share an anion; no two Cr share an anion; no two Ga share an anion; no two Fe share an anion. All the bonds between cations and anions together form a three-dimensional network.

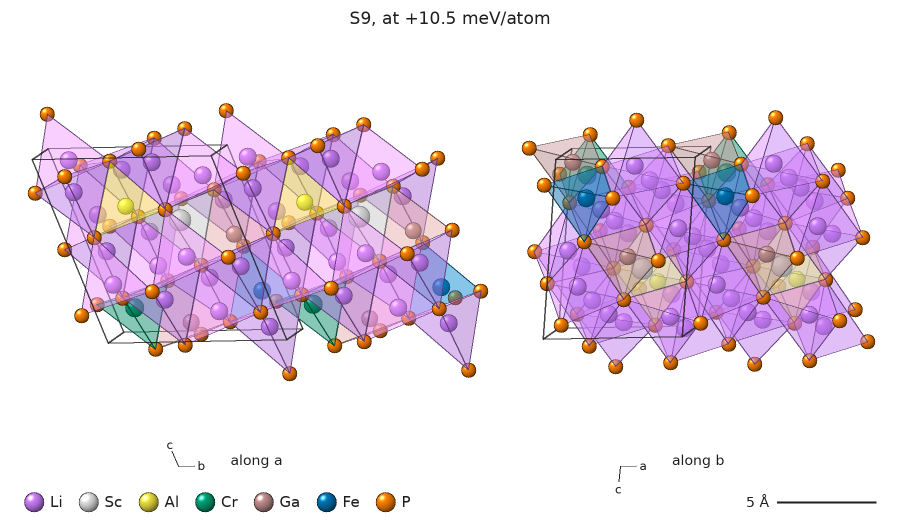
S9, at +10.5 meV/atom, seen along a (left) and along b (right), with its conventional cell outlined. Polyhedra are drawn round Li, Sc, Al, Cr, Ga and Fe.

S10, with 36 atoms in the cell that was calculated:
C2; a 12.994, b 17.453, c 5.783, α 90.0, β 116.1, γ 90.0
Li 4c 0.238 0.781 0.226
Li 4c 0.258 0.952 0.750
Li 2b 0.500 0.282 0.500
Li 2a 0.500 0.616 0.000
Li 4c 0.750 0.951 0.752
Li 4c 0.261 0.115 0.765
Li 2a 0.500 0.953 0.000
Li 4c 0.244 0.782 0.741
Li 4c 0.751 0.115 0.755
Li 2a 0.500 0.781 0.000
Li 2a 0.500 0.277 0.000
Li 2a 0.500 0.116 0.000
Sc 2b 0.500 0.781 0.500
Al 2b 0.500 0.123 0.500
Cr 2b 0.500 0.448 0.500
Ga 2b 0.500 0.613 0.500
Ga 2b 0.500 0.950 0.500
Fe 2a 0.500 0.450 0.000
P 4c 0.378 0.196 0.141
P 4c 0.617 0.034 0.391
P 4c 0.889 0.025 0.151
P 4c 0.610 0.378 0.363
P 4c 0.378 0.868 0.136
P 4c 0.623 0.692 0.386
Li has 4 P at 2.46–2.72 Å; Sc has 4 P at 2.50–2.51 Å; Al has 4 P at 2.36–2.44 Å; Cr has 4 P at 2.28–2.33 Å; Ga has 4 P at 2.37–2.47 Å; Fe has 4 P at 2.33–2.38 Å.
Volume 16.35 Å³/atom. Energy +10.6 meV/atom.
By those neighbours, the Li polyhedra share corners and edges with one another and form a three-dimensional network; no two Sc share an anion; no two Al share an anion; no two Cr share an anion; no two Ga share an anion; no two Fe share an anion. All the bonds between cations and anions together form a three-dimensional network.

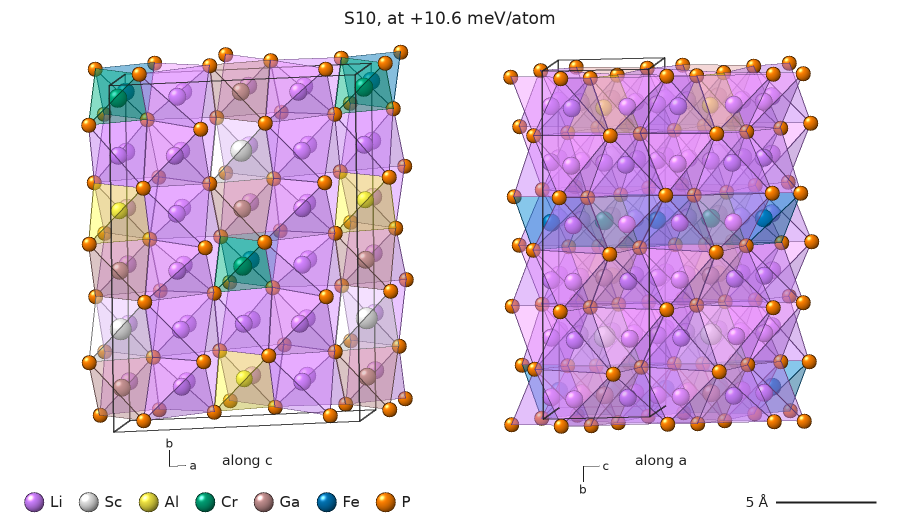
S10, at +10.6 meV/atom, seen along c (left) and along a (right), with its conventional cell outlined. Polyhedra are drawn round Li, Sc, Al, Cr, Ga and Fe.

S11, with 36 atoms in the cell that was calculated:
P1; a 7.129, b 9.144, c 10.070, α 111.1, β 90.4, γ 104.8
Li 0.810 0.135 0.812
Li 0.146 0.141 0.647
Li 0.400 0.399 0.903
Li 0.976 0.646 0.973
Li 0.291 0.630 0.810
Li 0.552 0.881 0.046
Li 0.467 0.143 0.469
Li 0.792 0.136 0.307
Li 0.065 0.380 0.545
Li 0.893 0.888 0.893
Li 0.983 0.631 0.461
Li 0.207 0.880 0.724
Li 0.387 0.381 0.383
Li 0.479 0.137 0.963
Li 0.711 0.384 0.213
Li 0.311 0.629 0.304
Li 0.648 0.648 0.142
Li 0.902 0.901 0.397
Sc 0.638 0.637 0.636
Al 0.725 0.379 0.727
Cr 0.137 0.146 0.135
Ga 0.556 0.898 0.551
Ga 0.227 0.878 0.225
Fe 0.056 0.393 0.054
P 0.405 0.387 0.648
P 0.139 0.154 0.912
P 0.548 0.886 0.791
P 0.299 0.639 0.063
P 0.051 0.371 0.281
P 0.799 0.142 0.563
P 0.234 0.886 0.470
P 0.960 0.616 0.715
P 0.738 0.392 0.969
P 0.441 0.123 0.210
P 0.922 0.908 0.147
P 0.645 0.653 0.394
Li has 4 P at 2.46–2.74 Å; Sc has 4 P at 2.50 Å; Al has 4 P at 2.39–2.44 Å; Cr has 4 P at 2.28–2.37 Å; Ga has 4 P at 2.39–2.48 Å; Fe has 4 P at 2.37–2.44 Å.
Volume 16.35 Å³/atom. Energy +10.7 meV/atom.
By those neighbours, the Li polyhedra share corners and edges with one another and form a three-dimensional network; no two Sc share an anion; no two Al share an anion; no two Cr share an anion; the Ga polyhedra share corners with one another and form isolated groups; no two Fe share an anion. All the bonds between cations and anions together form a three-dimensional network.

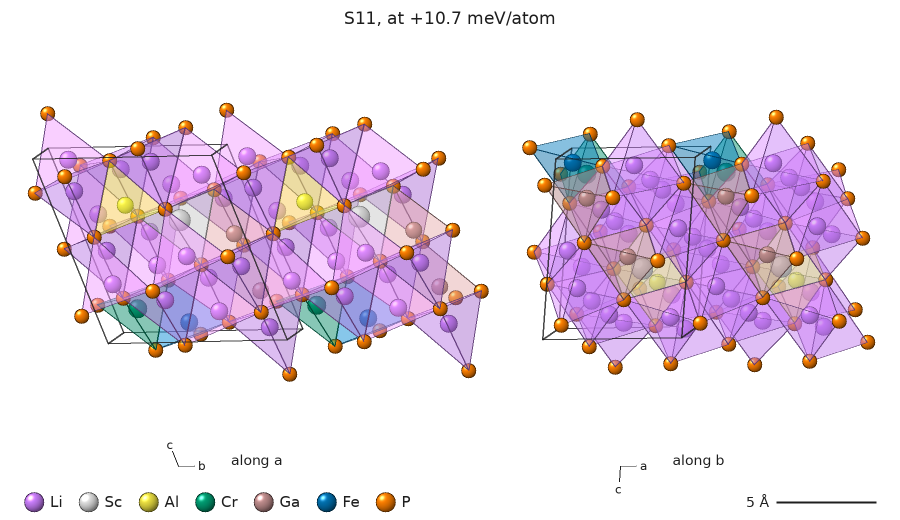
S11, at +10.7 meV/atom, seen along a (left) and along b (right), with its conventional cell outlined. Polyhedra are drawn round Li, Sc, Al, Cr, Ga and Fe.

S12, with 36 atoms in the cell that was calculated:
C2; a 13.011, b 17.396, c 5.762, α 90.0, β 115.8, γ 90.0
Li 4c 0.747 0.051 0.736
Li 4c 0.758 0.220 0.239
Li 2a 0.500 0.723 0.000
Li 2b 0.500 0.383 0.500
Li 4c 0.256 0.052 0.759
Li 4c 0.743 0.886 0.753
Li 2a 0.500 0.380 0.000
Li 4c 0.758 0.219 0.748
Li 4c 0.242 0.884 0.736
Li 2a 0.500 0.052 0.000
Li 2b 0.500 0.727 0.500
Li 2b 0.500 0.879 0.500
Sc 2a 0.500 0.553 0.000
Al 2a 0.500 0.884 0.000
Cr 2b 0.500 0.217 0.500
Ga 2b 0.500 0.552 0.500
Ga 2b 0.500 0.044 0.500
Fe 2a 0.500 0.213 0.000
P 4c 0.625 0.808 0.897
P 4c 0.383 0.969 0.638
P 4c 0.121 0.971 0.862
P 4c 0.378 0.632 0.613
P 4c 0.611 0.139 0.843
P 4c 0.390 0.287 0.642
Li has 4 P at 2.45–2.85 Å; Sc has 4 P at 2.50–2.51 Å; Al has 4 P at 2.36–2.46 Å; Cr has 4 P at 2.28–2.31 Å; Ga has 4 P at 2.39–2.50 Å; Fe has 4 P at 2.33–2.39 Å.
Volume 16.31 Å³/atom. Energy +11.4 meV/atom.
By those neighbours, the Li polyhedra share corners and edges with one another and form a three-dimensional network; no two Sc share an anion; no two Al share an anion; no two Cr share an anion; no two Ga share an anion; no two Fe share an anion. All the bonds between cations and anions together form a three-dimensional network.

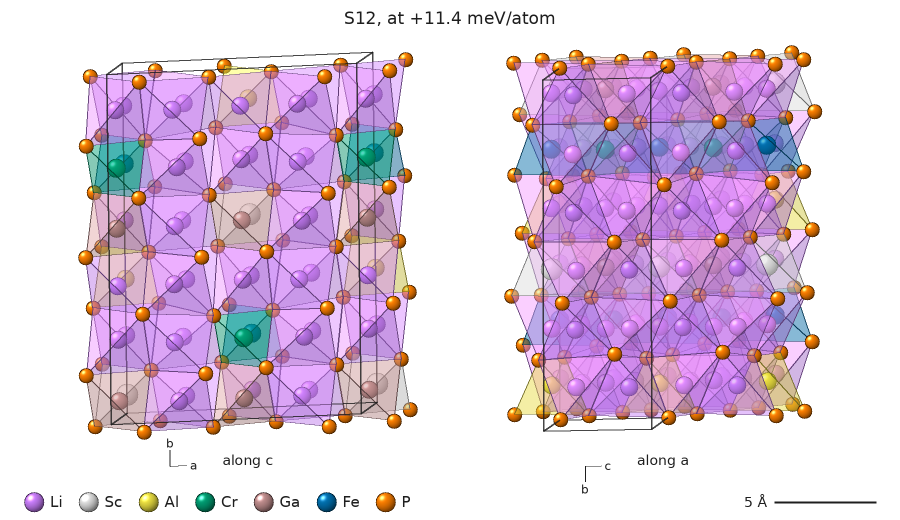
S12, at +11.4 meV/atom, seen along c (left) and along a (right), with its conventional cell outlined. Polyhedra are drawn round Li, Sc, Al, Cr, Ga and Fe.

S13, with 36 atoms in the cell that was calculated:
P1; a 7.139, b 8.215, c 10.876, α 78.9, β 77.3, γ 72.7
Li 0.114 0.983 0.861
Li 0.864 0.983 0.117
Li 0.095 0.158 0.205
Li 0.618 0.982 0.359
Li 0.111 0.809 0.537
Li 0.605 0.157 0.700
Li 0.092 0.650 0.213
Li 0.856 0.660 0.459
Li 0.365 0.979 0.614
Li 0.594 0.643 0.710
Li 0.365 0.654 0.965
Li 0.616 0.807 0.044
Li 0.105 0.316 0.546
Li 0.849 0.305 0.789
Li 0.853 0.485 0.127
Li 0.616 0.318 0.047
Li 0.341 0.315 0.290
Li 0.355 0.484 0.616
Sc 0.106 0.484 0.872
Al 0.365 0.137 0.958
Cr 0.612 0.472 0.376
Ga 0.344 0.830 0.285
Ga 0.850 0.830 0.785
Fe 0.859 0.144 0.456
P 0.988 0.907 0.331
P 0.979 0.060 0.655
P 0.492 0.904 0.832
P 0.473 0.065 0.159
P 0.965 0.578 0.671
P 0.982 0.739 0.988
P 0.476 0.570 0.187
P 0.487 0.724 0.476
P 0.003 0.225 0.992
P 0.952 0.393 0.345
P 0.506 0.238 0.485
P 0.477 0.384 0.843
Li has 4 P at 2.46–2.72 Å; Sc has 4 P at 2.49–2.50 Å; Al has 4 P at 2.38–2.43 Å; Cr has 4 P at 2.29–2.37 Å; Ga has 4 P at 2.39–2.48 Å; Fe has 4 P at 2.36–2.42 Å.
Volume 16.35 Å³/atom. Energy +11.5 meV/atom.
By those neighbours, the Li polyhedra share corners and edges with one another and form a three-dimensional network; no two Sc share an anion; no two Al share an anion; no two Cr share an anion; no two Ga share an anion; no two Fe share an anion. All the bonds between cations and anions together form a three-dimensional network.

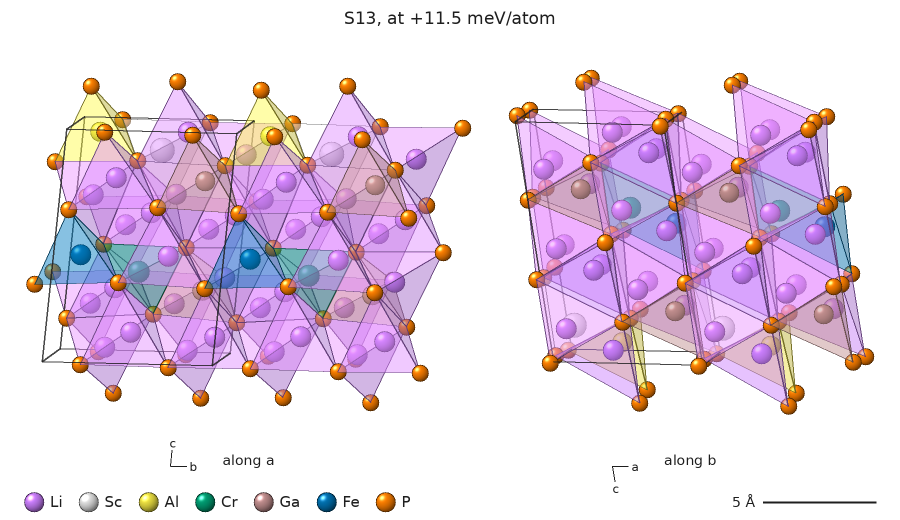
S13, at +11.5 meV/atom, seen along a (left) and along b (right), with its conventional cell outlined. Polyhedra are drawn round Li, Sc, Al, Cr, Ga and Fe.

S14, with 36 atoms in the cell that was calculated:
C2; a 13.016, b 17.435, c 5.781, α 90.0, β 116.2, γ 90.0
Li 4c 0.762 0.784 0.779
Li 4c 0.745 0.955 0.253
Li 2b 0.500 0.287 0.500
Li 2a 0.500 0.621 0.000
Li 4c 0.253 0.955 0.249
Li 4c 0.738 0.119 0.230
Li 2a 0.500 0.956 0.000
Li 4c 0.756 0.784 0.264
Li 4c 0.249 0.118 0.248
Li 2a 0.500 0.784 0.000
Li 2a 0.500 0.279 0.000
Li 2a 0.500 0.120 0.000
Sc 2b 0.500 0.784 0.500
Al 2b 0.500 0.126 0.500
Cr 2a 0.500 0.452 0.000
Ga 2b 0.500 0.615 0.500
Ga 2b 0.500 0.954 0.500
Fe 2b 0.500 0.452 0.500
P 4c 0.622 0.200 0.856
P 4c 0.384 0.037 0.611
P 4c 0.110 0.029 0.859
P 4c 0.389 0.381 0.650
P 4c 0.622 0.870 0.866
P 4c 0.377 0.695 0.610
Li has 4 P at 2.47–2.74 Å; Sc has 4 P at 2.51 Å; Al has 4 P at 2.35–2.44 Å; Cr has 4 P at 2.27–2.36 Å; Ga has 4 P at 2.38–2.48 Å; Fe has 4 P at 2.34–2.35 Å.
Volume 16.35 Å³/atom. Energy +11.5 meV/atom.
By those neighbours, the Li polyhedra share corners and edges with one another and form a three-dimensional network; no two Sc share an anion; no two Al share an anion; no two Cr share an anion; no two Ga share an anion; no two Fe share an anion. All the bonds between cations and anions together form a three-dimensional network.

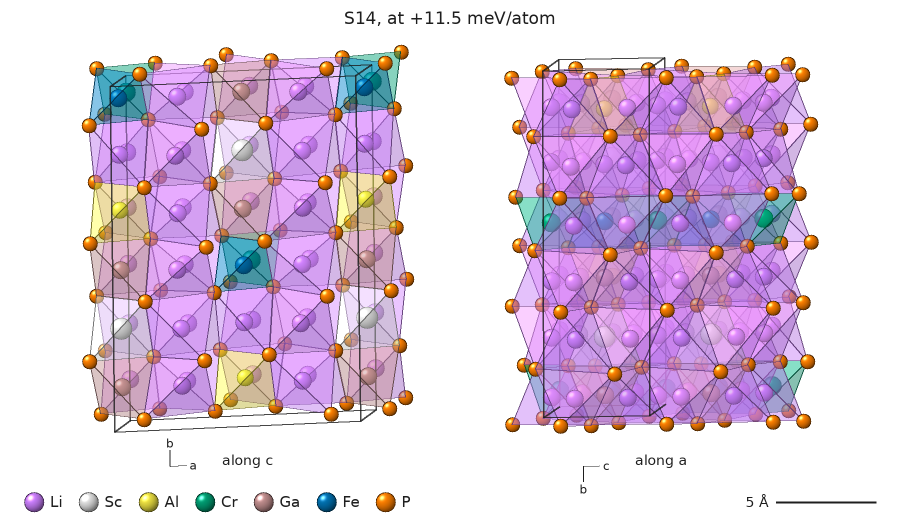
S14, at +11.5 meV/atom, seen along c (left) and along a (right), with its conventional cell outlined. Polyhedra are drawn round Li, Sc, Al, Cr, Ga and Fe.

S15, with 36 atoms in the cell that was calculated:
C2; a 13.006, b 17.464, c 5.784, α 90.0, β 116.2, γ 90.0
Li 4c 0.758 0.207 0.747
Li 4c 0.741 0.038 0.226
Li 2a 0.500 0.376 0.000
Li 4c 0.257 0.037 0.263
Li 4c 0.747 0.873 0.241
Li 2b 0.500 0.375 0.500
Li 2a 0.500 0.031 0.000
Li 4c 0.751 0.207 0.245
Li 4c 0.247 0.871 0.243
Li 2b 0.500 0.036 0.500
Li 2a 0.500 0.710 0.000
Li 2a 0.500 0.872 0.000
Sc 2b 0.500 0.205 0.500
Al 2b 0.500 0.878 0.500
Cr 2b 0.500 0.540 0.500
Ga 2b 0.500 0.705 0.500
Ga 2a 0.500 0.205 0.000
Fe 2a 0.500 0.541 0.000
P 4c 0.615 0.788 0.389
P 4c 0.376 0.951 0.140
P 4c 0.111 0.969 0.368
P 4c 0.389 0.616 0.145
P 4c 0.623 0.126 0.360
P 4c 0.380 0.287 0.123
Li has 4 P at 2.45–2.78 Å; Sc has 4 P at 2.50 Å; Al has 4 P at 2.36–2.45 Å; Cr has 4 P at 2.28–2.33 Å; Ga has 4 P at 2.37–2.47 Å; Fe has 4 P at 2.35–2.36 Å.
Volume 16.38 Å³/atom. Energy +11.5 meV/atom.
By those neighbours, the Li polyhedra share corners and edges with one another and form a three-dimensional network; no two Sc share an anion; no two Al share an anion; no two Cr share an anion; no two Ga share an anion; no two Fe share an anion. All the bonds between cations and anions together form a three-dimensional network.

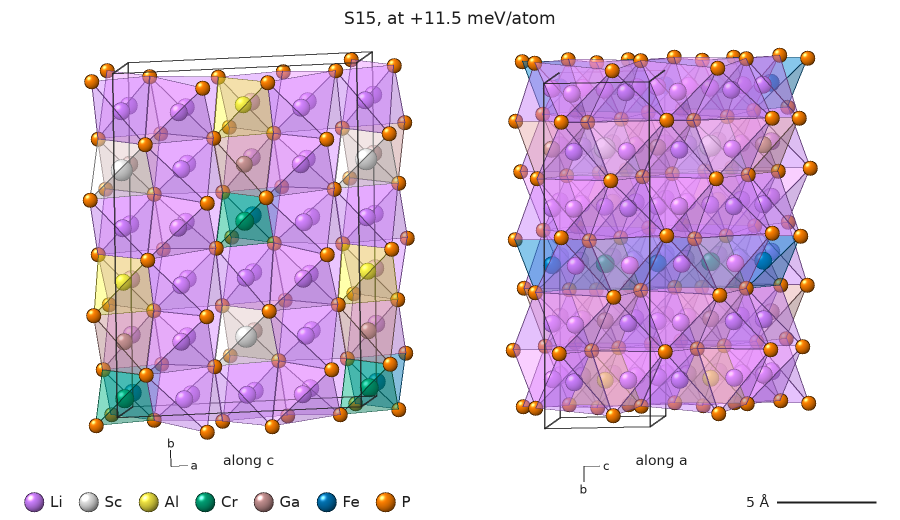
S15, at +11.5 meV/atom, seen along c (left) and along a (right), with its conventional cell outlined. Polyhedra are drawn round Li, Sc, Al, Cr, Ga and Fe.

S16, with 36 atoms in the cell that was calculated:
P1; a 7.143, b 8.215, c 10.868, α 78.9, β 77.3, γ 72.7
Li 0.508 0.001 0.379
Li 0.252 0.000 0.632
Li 0.984 0.177 0.223
Li 0.007 0.002 0.879
Li 0.504 0.827 0.062
Li 0.493 0.177 0.718
Li 0.483 0.662 0.725
Li 0.253 0.674 0.982
Li 0.751 0.002 0.134
Li 0.980 0.670 0.229
Li 0.746 0.679 0.477
Li 0.000 0.829 0.554
Li 0.990 0.336 0.566
Li 0.738 0.324 0.807
Li 0.740 0.505 0.145
Li 0.500 0.338 0.065
Li 0.228 0.335 0.309
Li 0.243 0.504 0.634
Sc 0.996 0.500 0.891
Al 0.741 0.849 0.803
Cr 0.501 0.491 0.394
Ga 0.232 0.850 0.303
Ga 0.254 0.155 0.976
Fe 0.747 0.163 0.474
P 0.384 0.921 0.848
P 0.361 0.085 0.179
P 0.876 0.926 0.349
P 0.867 0.077 0.675
P 0.364 0.590 0.205
P 0.376 0.743 0.494
P 0.854 0.599 0.690
P 0.870 0.759 0.003
P 0.888 0.245 0.011
P 0.841 0.412 0.363
P 0.394 0.257 0.503
P 0.368 0.406 0.860
Li has 4 P at 2.46–2.73 Å; Sc has 4 P at 2.49–2.50 Å; Al has 4 P at 2.39–2.45 Å; Cr has 4 P at 2.29–2.37 Å; Ga has 4 P at 2.39–2.46 Å; Fe has 4 P at 2.36–2.42 Å.
Volume 16.35 Å³/atom. Energy +11.6 meV/atom.
By those neighbours, the Li polyhedra share corners and edges with one another and form a three-dimensional network; no two Sc share an anion; no two Al share an anion; no two Cr share an anion; the Ga polyhedra share corners with one another and form isolated groups; no two Fe share an anion. All the bonds between cations and anions together form a three-dimensional network.

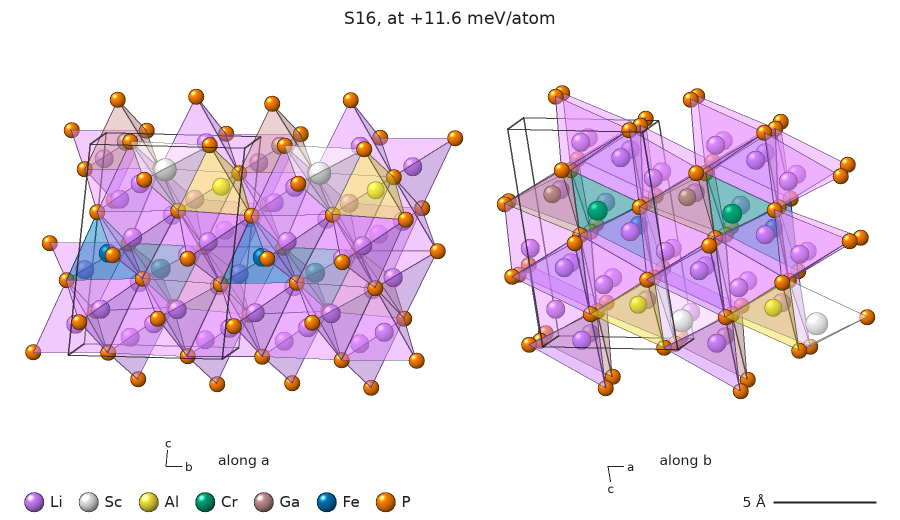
S16, at +11.6 meV/atom, seen along a (left) and along b (right), with its conventional cell outlined. Polyhedra are drawn round Li, Sc, Al, Cr, Ga and Fe.

S17, with 36 atoms in the cell that was calculated:
P1; a 7.146, b 9.166, c 10.044, α 111.2, β 90.2, γ 104.7
Li 0.804 0.128 0.804
Li 0.146 0.146 0.644
Li 0.406 0.397 0.896
Li 0.966 0.649 0.970
Li 0.292 0.636 0.807
Li 0.564 0.885 0.049
Li 0.475 0.150 0.473
Li 0.799 0.136 0.311
Li 0.057 0.382 0.550
Li 0.890 0.888 0.888
Li 0.980 0.641 0.467
Li 0.210 0.882 0.721
Li 0.387 0.387 0.390
Li 0.478 0.131 0.964
Li 0.705 0.380 0.224
Li 0.314 0.636 0.317
Li 0.647 0.645 0.149
Li 0.897 0.903 0.403
Sc 0.055 0.395 0.055
Al 0.230 0.884 0.228
Cr 0.640 0.629 0.641
Ga 0.141 0.138 0.139
Ga 0.557 0.900 0.554
Fe 0.722 0.386 0.725
P 0.417 0.404 0.648
P 0.143 0.141 0.899
P 0.553 0.867 0.781
P 0.309 0.651 0.066
P 0.053 0.377 0.298
P 0.797 0.144 0.565
P 0.236 0.893 0.470
P 0.941 0.620 0.712
P 0.725 0.390 0.968
P 0.451 0.124 0.216
P 0.917 0.899 0.150
P 0.643 0.653 0.415
Li has 4 P at 2.41–2.69 Å; Sc has 4 P at 2.50–2.54 Å; Al has 4 P at 2.38–2.42 Å; Cr has 4 P at 2.29–2.37 Å; Ga has 4 P at 2.40–2.43 Å; Fe has 4 P at 2.36–2.42 Å.
Volume 16.39 Å³/atom. Energy +11.8 meV/atom.
By those neighbours, the Li polyhedra share corners and edges with one another and form a three-dimensional network; no two Sc share an anion; no two Al share an anion; no two Cr share an anion; no two Ga share an anion; no two Fe share an anion. All the bonds between cations and anions together form a three-dimensional network.

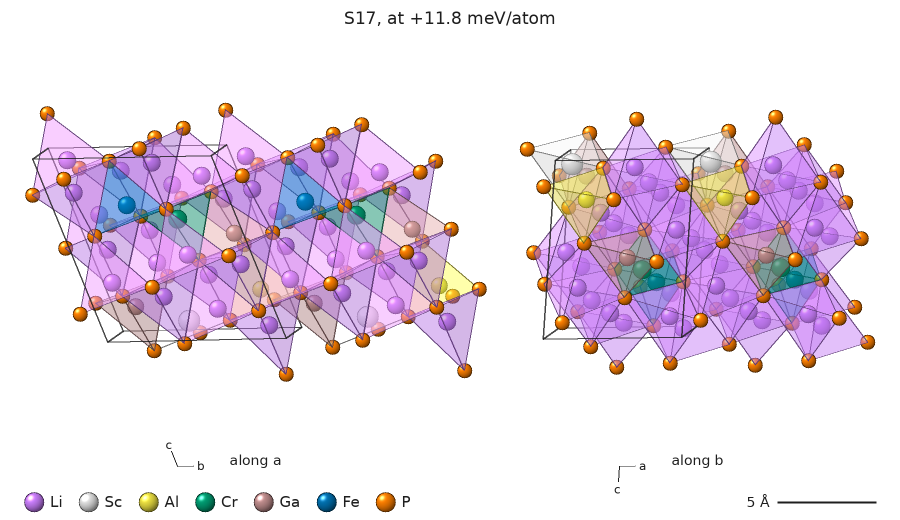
S17, at +11.8 meV/atom, seen along a (left) and along b (right), with its conventional cell outlined. Polyhedra are drawn round Li, Sc, Al, Cr, Ga and Fe.

S18, with 36 atoms in the cell that was calculated:
P1; a 7.123, b 9.164, c 10.079, α 111.0, β 90.4, γ 104.8
Li 0.818 0.115 0.811
Li 0.151 0.127 0.643
Li 0.401 0.387 0.903
Li 0.986 0.636 0.974
Li 0.303 0.622 0.806
Li 0.560 0.868 0.042
Li 0.470 0.128 0.464
Li 0.799 0.118 0.304
Li 0.070 0.369 0.540
Li 0.896 0.872 0.885
Li 0.986 0.623 0.463
Li 0.217 0.869 0.721
Li 0.396 0.374 0.386
Li 0.486 0.121 0.964
Li 0.719 0.373 0.220
Li 0.316 0.614 0.304
Li 0.655 0.633 0.143
Li 0.909 0.881 0.395
Sc 0.731 0.369 0.725
Al 0.563 0.879 0.548
Cr 0.142 0.131 0.134
Ga 0.235 0.866 0.224
Ga 0.645 0.622 0.635
Fe 0.063 0.379 0.055
P 0.405 0.383 0.641
P 0.148 0.141 0.910
P 0.559 0.862 0.781
P 0.307 0.626 0.062
P 0.059 0.356 0.280
P 0.806 0.116 0.555
P 0.244 0.874 0.468
P 0.965 0.618 0.711
P 0.743 0.378 0.977
P 0.447 0.109 0.208
P 0.927 0.892 0.144
P 0.647 0.637 0.402
Li has 4 P at 2.46–2.73 Å; Sc has 4 P at 2.50–2.53 Å; Al has 4 P at 2.38–2.41 Å; Cr has 4 P at 2.29–2.37 Å; Ga has 4 P at 2.39–2.43 Å; Fe has 4 P at 2.36–2.45 Å.
Volume 16.39 Å³/atom. Energy +12.1 meV/atom.

S19, with 36 atoms in the cell that was calculated:
P1; a 7.149, b 8.219, c 10.861, α 79.0, β 77.5, γ 72.9
Li 0.123 0.010 0.880
Li 0.867 0.008 0.134
Li 0.104 0.182 0.221
Li 0.626 0.003 0.378
Li 0.372 0.003 0.631
Li 0.606 0.187 0.716
Li 0.102 0.670 0.227
Li 0.866 0.681 0.474
Li 0.124 0.830 0.550
Li 0.599 0.658 0.727
Li 0.366 0.673 0.982
Li 0.620 0.827 0.064
Li 0.115 0.338 0.561
Li 0.861 0.329 0.806
Li 0.865 0.506 0.141
Li 0.618 0.343 0.064
Li 0.349 0.337 0.307
Li 0.359 0.503 0.639
Sc 0.860 0.847 0.802
Al 0.368 0.161 0.976
Cr 0.622 0.494 0.393
Ga 0.353 0.851 0.302
Ga 0.111 0.506 0.891
Fe 0.868 0.167 0.471
P 0.997 0.930 0.346
P 0.990 0.089 0.669
P 0.486 0.929 0.851
P 0.481 0.087 0.176
P 0.985 0.585 0.691
P 0.994 0.750 0.008
P 0.485 0.591 0.204
P 0.496 0.745 0.495
P 0.009 0.259 0.007
P 0.961 0.416 0.361
P 0.516 0.260 0.501
P 0.467 0.411 0.862
Li has 4 P at 2.44–2.71 Å; Sc has 4 P at 2.50–2.52 Å; Al has 4 P at 2.39–2.42 Å; Cr has 4 P at 2.29–2.37 Å; Ga has 4 P at 2.39–2.44 Å; Fe has 4 P at 2.36–2.43 Å.
Volume 16.38 Å³/atom. Energy +12.2 meV/atom.
